# Powder patterns and thermal motion: Ba5Mg4Br18, polymorph S1

DFT here is VASP in r²SCAN+rVV10.

The nominal charges in Ba5Mg4Br18 are Ba +2, Mg +2 and Br -1.

The phonons here are calculated in the learned interatomic potential that was used for the structure search.

A powder pattern is how a laboratory would recognise the phase. The lines' places follow from the cell by Bragg's law, λ = 2d sin θ, and their strengths from the structure factor F = Σ f·exp(−2π² g·U·g)·exp(2πi g·r), summed over the atoms. Here g is the reciprocal vector of length 1/d, r an atom's place, U its tensor of mean square displacements, and f its scattering strength. For X-rays f starts at the atomic number and falls with sin θ/λ, and for neutrons it's a fixed length, which doesn't grow with the atomic number. Both come from standard tables for neutral, natural atoms. The wavelength is set to λ = 1.5406 Å (copper Kα₁) throughout.

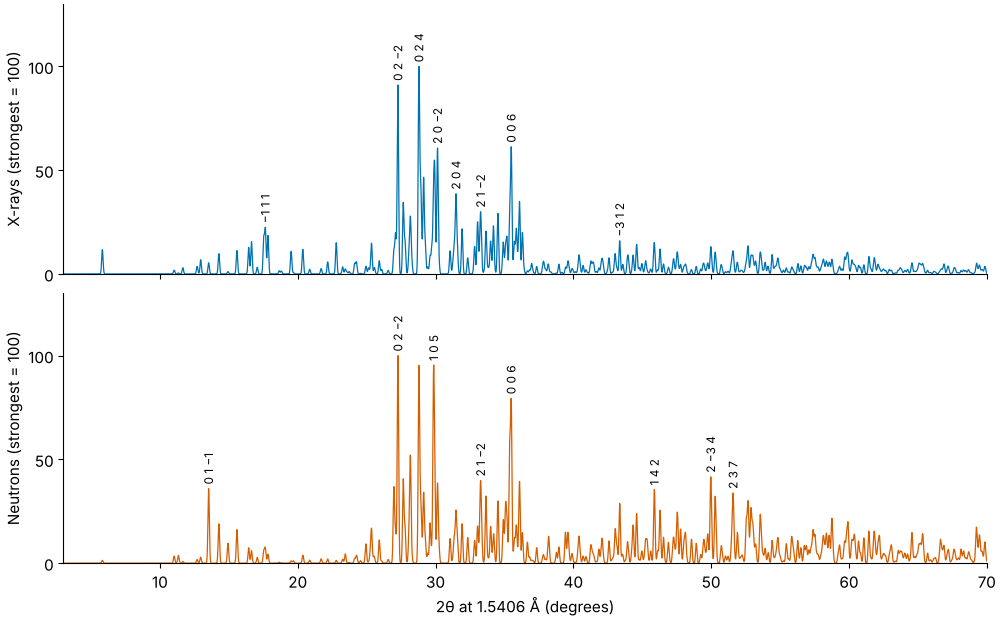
The calculated powder pattern of S1, for X-rays (top) and neutrons (bottom). Lines are given a full width of 0.12°, and some strong peaks are labelled, in the conventional cell of S1, by the reflection that adds the most at their top.

## Polymorph S1

DFT's static cell, in P1, has a = 6.999, b = 8.142 and c = 15.677 Å, with α = 77.7°, β = 79.6° and γ = 89.7°. The thermal strain comes from the learned potential's phonons in twelve strained cells. To first order it is the elastic compliance times Σ E·γ/V, where E is a mode's energy with its zero-point part, γ its Grüneisen tensor and V the volume. At 300 K that gives 1.25%, 0.68% and 0.67% along a, b and c. The cell then has a = 7.087, b = 8.197 and c = 15.781 Å, with α = 77.9°, β = 79.4° and γ = 89.2°, which is 2.6% larger in volume. The fractional coordinates are left as DFT's.

### Thermal motion

An atom of mass m has U = Σ E·e·e*/(m·ω²), averaged over the mesh's wave vectors and summed over the branches, where E is a mode's energy with its zero-point part and e the atom's part of its eigenvector. These come from the learned potential's harmonic phonons, on a mesh of 12×10×6. A finite mesh misses a little of the longest waves' motion. At 300 K the distinct sites have the following, in Å², with B = 8π²U for the mean.

| Element and Wyckoff letter | x | y | z | Least U | Middle | Greatest | Mean U | B |
| --- | --- | --- | --- | --- | --- | --- | --- | --- |
| Mg a | 0.0571 | 0.6664 | 0.8984 | 0.0163 | 0.0214 | 0.0237 | 0.0205 | 1.62 |
| Mg a | 0.7068 | 0.2987 | 0.5577 | 0.0186 | 0.0216 | 0.0283 | 0.0228 | 1.80 |
| Mg a | 0.2594 | 0.2273 | 0.4394 | 0.0160 | 0.0206 | 0.0591 | 0.0319 | 2.52 |
| Mg a | 0.4024 | 0.0348 | 0.2327 | 0.0183 | 0.0199 | 0.0258 | 0.0213 | 1.68 |
| Br a | 0.0534 | 0.4640 | 0.5062 | 0.0172 | 0.0248 | 0.0326 | 0.0248 | 1.96 |
| Br a | 0.0730 | 0.6104 | 0.0658 | 0.0171 | 0.0210 | 0.0506 | 0.0296 | 2.34 |
| Br a | 0.6037 | 0.3900 | 0.4038 | 0.0155 | 0.0281 | 0.0375 | 0.0270 | 2.14 |
| Br a | 0.7248 | 0.8245 | 0.9308 | 0.0178 | 0.0185 | 0.0232 | 0.0198 | 1.56 |
| Br a | 0.2075 | 0.3051 | 0.2764 | 0.0172 | 0.0214 | 0.0336 | 0.0241 | 1.90 |
| Br a | 0.6195 | 0.7603 | 0.2078 | 0.0185 | 0.0203 | 0.0236 | 0.0208 | 1.64 |
| Br a | 0.7338 | 0.2031 | 0.2087 | 0.0172 | 0.0182 | 0.0426 | 0.0260 | 2.05 |
| Br a | 0.5369 | 0.5836 | 0.5992 | 0.0151 | 0.0229 | 0.0317 | 0.0233 | 1.84 |
| Br a | 0.3915 | 0.5116 | 0.8679 | 0.0175 | 0.0207 | 0.0240 | 0.0207 | 1.64 |
| Br a | 0.1166 | 0.8325 | 0.2399 | 0.0152 | 0.0209 | 0.0504 | 0.0288 | 2.28 |
| Br a | 0.8727 | 0.3648 | 0.9269 | 0.0175 | 0.0203 | 0.0273 | 0.0217 | 1.71 |
| Br a | 0.0447 | 0.7219 | 0.7256 | 0.0187 | 0.0190 | 0.0352 | 0.0243 | 1.92 |
| Br a | 0.2397 | 0.9754 | 0.8658 | 0.0172 | 0.0207 | 0.0279 | 0.0220 | 1.73 |
| Br a | 0.3684 | 0.9318 | 0.4095 | 0.0165 | 0.0208 | 0.0398 | 0.0257 | 2.03 |
| Br a | 0.7384 | 0.2166 | 0.7252 | 0.0167 | 0.0228 | 0.0444 | 0.0280 | 2.21 |
| Br a | 0.3979 | 0.1338 | 0.0614 | 0.0170 | 0.0186 | 0.0450 | 0.0268 | 2.12 |
| Br a | 0.3626 | 0.1137 | 0.6027 | 0.0149 | 0.0204 | 0.0240 | 0.0198 | 1.56 |
| Br a | 0.8883 | 0.0294 | 0.5194 | 0.0183 | 0.0273 | 0.0536 | 0.0331 | 2.61 |
| Ba a | 0.9513 | 0.0065 | 0.0610 | 0.0150 | 0.0206 | 0.0245 | 0.0200 | 1.58 |
| Ba a | 0.5243 | 0.5007 | 0.0833 | 0.0183 | 0.0241 | 0.0347 | 0.0257 | 2.03 |
| Ba a | 0.6006 | 0.8368 | 0.7309 | 0.0179 | 0.0187 | 0.0239 | 0.0202 | 1.59 |
| Ba a | 0.1725 | 0.3401 | 0.7386 | 0.0145 | 0.0204 | 0.0345 | 0.0231 | 1.83 |
| Ba a | 0.7788 | 0.7656 | 0.3988 | 0.0174 | 0.0259 | 0.0319 | 0.0251 | 1.98 |

| T (K) | Mean U of Mg | Mean U of Br | Mean U of Ba |
| --- | --- | --- | --- |
| 0 | 0.0042 | 0.0028 | 0.0021 |
| 100 | 0.0093 | 0.0087 | 0.0079 |
| 200 | 0.0165 | 0.0167 | 0.0153 |
| 300 | 0.0241 | 0.0248 | 0.0228 |
| 400 | 0.0319 | 0.0330 | 0.0304 |
| 600 | 0.0475 | 0.0493 | 0.0455 |
| 900 | 0.0709 | 0.0739 | 0.0682 |

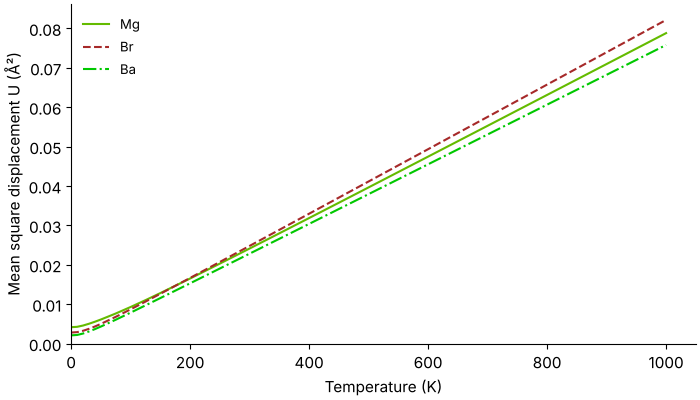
The harmonic mean square displacement along one direction in S1, averaged over directions and over each element's atoms. What remains at 0 K is zero-point motion.

### The strongest X-ray line, worked through

For 0 2 −2, d = 3.2679 Å, so 2θ = 27.27° and sin θ/λ = 0.1530 per Å. Each element's sum is over its atoms in the calculated cell of 27, and holds their phases and thermal factors.

| Element | f (electrons) | Sum, real part | Imaginary part |
| --- | --- | --- | --- |
| Mg | 9.44 | −3.474 | −1.119 |
| Br | 29.95 | 12.594 | 2.784 |
| Ba | 47.65 | 1.647 | −0.529 |

Adding f times each sum gives |F| = 425.5 electrons. The line's strength is |F|² times the number of equivalent reflections, 2, times the Lorentz and polarisation factor (1 + cos²2θ)/(sin²θ·cos θ) = 33.2. Neutrons have the same form without the factor 1 + cos²2θ.

### Lines

From 2θ = 3.1° to 70°, 534 distinct reflections reach 1% of the strongest for X-rays or for neutrons. These are the 150 strongest. Reflections that overlap are listed apart.

| h k l | d (Å) | 2θ (°) | Equivalents | X-ray F (electrons) | X-ray strength (strongest = 100) | Neutron F (fm) | Neutron strength (strongest = 100) |
| --- | --- | --- | --- | --- | --- | --- | --- |
| 0 0 1 | 15.1612 | 5.82 | 2 | 33.2 | 14.2 | 2.3 | 1.6 |
| 1 0 1 | 6.8259 | 12.96 | 2 | 56.9 | 8.3 | 7.3 | 3.4 |
| 0 1 −1 | 6.5358 | 13.54 | 2 | 52.8 | 6.5 | 27.2 | 42.3 |
| 0 1 2 | 6.1984 | 14.28 | 2 | 75.0 | 11.9 | 20.8 | 22.3 |
| 1 0 −1 | 5.9250 | 14.94 | 2 | 26.8 | 1.4 | 15.5 | 11.3 |
| 1 0 2 | 5.6794 | 15.59 | 2 | 88.1 | 13.7 | 20.9 | 19.0 |
| 1 1 1 | 5.3869 | 16.44 | 2 | 99.2 | 15.6 | 14.9 | 8.7 |
| 1 −1 0 | 5.3216 | 16.65 | 2 | 110.5 | 18.8 | 13.6 | 7.1 |
| 0 0 3 | 5.0537 | 17.53 | 2 | 120.7 | 20.2 | 13.8 | 6.5 |
| 1 −1 1 | 5.0234 | 17.64 | 2 | 82.9 | 9.4 | 14.0 | 6.6 |
| −1 1 1 | 5.0191 | 17.66 | 2 | 107.5 | 15.8 | 6.8 | 1.6 |
| 1 1 2 | 4.9677 | 17.84 | 2 | 129.4 | 22.4 | 12.4 | 5.1 |
| 1 1 −1 | 4.5436 | 19.52 | 2 | 109.1 | 13.2 | 6.7 | 1.2 |
| 1 −1 2 | 4.3583 | 20.36 | 2 | 102.1 | 10.6 | 9.0 | 2.1 |
| 0 2 0 | 4.0055 | 22.18 | 2 | 90.9 | 7.0 | 10.4 | 2.3 |
| 0 2 2 | 3.8979 | 22.80 | 2 | 150.5 | 18.2 | 8.7 | 1.6 |
| 1 2 1 | 3.5664 | 24.95 | 2 | 72.8 | 3.5 | 24.9 | 10.7 |
| 1 −2 0 | 3.5101 | 25.35 | 2 | 139.4 | 12.5 | 29.3 | 14.5 |
| 1 2 0 | 3.4352 | 25.92 | 2 | 112.1 | 7.7 | 28.5 | 13.1 |
| −1 2 2 | 3.3027 | 26.98 | 2 | 152.2 | 13.1 | 53.2 | 42.3 |
| 1 2 3 | 3.2881 | 27.10 | 2 | 202.5 | 23.0 | 33.9 | 17.0 |
| 0 2 −2 | 3.2679 | 27.27 | 2 | 425.5 | 100.0 | 75.9 | 84.5 |
| 2 1 1 | 3.2666 | 27.28 | 2 | 129.4 | 9.2 | 46.7 | 32.0 |
| 2 1 2 | 3.2231 | 27.65 | 2 | 186.6 | 18.7 | 30.1 | 13.0 |
| 2 −1 0 | 3.2226 | 27.66 | 2 | 204.1 | 22.3 | 48.7 | 33.9 |
| 2 −1 1 | 3.2092 | 27.78 | 2 | 126.2 | 8.5 | 27.6 | 10.8 |
| 1 1 −3 | 3.2071 | 27.79 | 2 | 138.4 | 10.2 | 25.8 | 9.4 |
| 0 1 −4 | 3.1766 | 28.07 | 2 | 136.3 | 9.6 | 30.2 | 12.7 |
| 1 2 −1 | 3.1693 | 28.13 | 2 | 89.0 | 4.1 | 24.0 | 8.0 |
| 2 1 0 | 3.1644 | 28.18 | 2 | 237.8 | 29.1 | 62.5 | 53.7 |
| 0 2 4 | 3.0992 | 28.78 | 2 | 347.0 | 59.3 | 62.4 | 51.4 |
| −2 1 1 | 3.0981 | 28.79 | 2 | 206.1 | 20.9 | 42.8 | 24.2 |
| 1 0 −4 | 3.0968 | 28.81 | 2 | 282.9 | 39.3 | 51.9 | 35.5 |
| 1 −1 4 | 3.0892 | 28.88 | 2 | 134.4 | 8.8 | 23.5 | 7.2 |
| −1 1 4 | 3.0853 | 28.92 | 2 | 253.9 | 31.4 | 38.7 | 19.6 |
| 1 −2 2 | 3.0794 | 28.97 | 2 | 206.0 | 20.6 | 35.0 | 16.0 |
| 2 −1 2 | 3.0628 | 29.13 | 2 | 335.7 | 54.1 | 53.2 | 36.6 |
| 2 1 3 | 3.0498 | 29.26 | 2 | 181.9 | 15.7 | 30.1 | 11.6 |
| −1 2 3 | 3.0153 | 29.60 | 2 | 147.4 | 10.1 | 42.4 | 22.6 |
| 1 1 5 | 3.0027 | 29.73 | 2 | 179.3 | 14.8 | 22.6 | 6.3 |
| 1 0 5 | 2.9904 | 29.85 | 2 | 299.5 | 40.9 | 90.0 | 100.0 |
| 1 2 4 | 2.9817 | 29.94 | 2 | 345.0 | 53.9 | 61.3 | 46.2 |
| 2 0 −2 | 2.9625 | 30.14 | 2 | 404.1 | 72.8 | 60.5 | 44.3 |
| 2 1 −1 | 2.9525 | 30.25 | 2 | 115.2 | 5.9 | 26.6 | 8.5 |
| −2 1 2 | 2.8774 | 31.06 | 2 | 179.5 | 13.5 | 34.9 | 13.9 |
| 1 2 −2 | 2.8505 | 31.36 | 2 | 191.2 | 15.0 | 34.9 | 13.7 |
| 2 0 4 | 2.8397 | 31.48 | 2 | 329.9 | 44.2 | 49.8 | 27.7 |
| 2 −1 3 | 2.8306 | 31.58 | 2 | 185.5 | 13.9 | 33.7 | 12.6 |
| 2 1 4 | 2.8009 | 31.93 | 2 | 258.9 | 26.4 | 45.3 | 22.3 |
| 1 −2 3 | 2.7666 | 32.33 | 2 | 156.3 | 9.4 | 37.0 | 14.6 |
| 1 1 −4 | 2.7250 | 32.84 | 2 | 202.2 | 15.2 | 34.8 | 12.5 |
| 0 2 5 | 2.7085 | 33.05 | 2 | 279.6 | 28.6 | 43.7 | 19.5 |
| 2 2 2 | 2.6935 | 33.24 | 2 | 216.2 | 16.9 | 49.5 | 24.8 |
| 2 1 −2 | 2.6893 | 33.29 | 2 | 254.8 | 23.4 | 50.4 | 25.6 |
| 2 2 1 | 2.6844 | 33.35 | 2 | 91.5 | 3.0 | 32.6 | 10.7 |
| 2 −2 0 | 2.6608 | 33.66 | 2 | 248.2 | 21.7 | 59.8 | 35.3 |
| 1 −1 5 | 2.6361 | 33.98 | 2 | 193.8 | 12.9 | 35.8 | 12.4 |
| −1 1 5 | 2.6330 | 34.02 | 2 | 149.6 | 7.7 | 32.2 | 10.0 |
| 2 2 3 | 2.6206 | 34.19 | 2 | 170.7 | 9.9 | 21.7 | 4.5 |
| −2 2 1 | 2.6201 | 34.19 | 2 | 195.5 | 13.0 | 26.9 | 6.9 |
| −2 1 3 | 2.6164 | 34.24 | 2 | 134.8 | 6.1 | 27.7 | 7.3 |
| 2 2 0 | 2.5959 | 34.52 | 2 | 326.2 | 35.4 | 60.8 | 34.8 |
| 2 −1 4 | 2.5674 | 34.92 | 2 | 180.3 | 10.6 | 36.3 | 12.2 |
| 1 1 6 | 2.5668 | 34.93 | 2 | 120.9 | 4.7 | 34.0 | 10.6 |
| 1 3 2 | 2.5561 | 35.08 | 2 | 216.4 | 15.0 | 58.8 | 31.6 |
| 1 3 1 | 2.5487 | 35.18 | 2 | 249.1 | 19.8 | 50.3 | 23.0 |
| −1 3 1 | 2.5350 | 35.38 | 2 | 310.3 | 30.4 | 80.6 | 58.5 |
| 0 0 6 | 2.5269 | 35.50 | 2 | 465.7 | 67.9 | 96.7 | 83.7 |
| 2 −2 2 | 2.5117 | 35.72 | 2 | 158.1 | 7.7 | 23.6 | 4.9 |
| −2 2 2 | 2.5095 | 35.75 | 2 | 152.3 | 7.1 | 28.3 | 7.1 |
| 0 2 −4 | 2.5019 | 35.86 | 2 | 289.2 | 25.6 | 48.6 | 20.8 |
| 1 3 3 | 2.4933 | 35.99 | 2 | 173.1 | 9.1 | 24.5 | 5.2 |
| −1 3 2 | 2.4865 | 36.09 | 2 | 364.5 | 40.1 | 71.2 | 44.0 |
| 1 3 0 | 2.4728 | 36.30 | 2 | 284.2 | 24.1 | 44.9 | 17.3 |
| 2 2 −1 | 2.4490 | 36.66 | 2 | 79.4 | 1.8 | 37.6 | 11.9 |
| −1 2 5 | 2.4063 | 37.34 | 2 | 124.7 | 4.4 | 32.8 | 8.8 |
| 2 −1 5 | 2.3105 | 38.95 | 2 | 149.9 | 5.7 | 32.1 | 7.8 |
| 1 −1 6 | 2.2838 | 39.42 | 2 | 100.9 | 2.5 | 48.1 | 17.1 |
| 2 1 6 | 2.2735 | 39.61 | 2 | 148.5 | 5.4 | 38.5 | 10.8 |
| 3 1 3 | 2.2305 | 40.41 | 2 | 200.1 | 9.4 | 41.1 | 12.0 |
| 1 0 7 | 2.1863 | 41.26 | 2 | 160.0 | 5.7 | 35.9 | 8.8 |
| 3 1 −1 | 2.1212 | 42.59 | 2 | 208.6 | 9.1 | 44.0 | 12.5 |
| 0 2 7 | 2.0998 | 43.04 | 2 | 187.6 | 7.2 | 50.1 | 15.9 |
| −2 3 2 | 2.0945 | 43.16 | 2 | 115.0 | 2.7 | 34.0 | 7.3 |
| −3 1 2 | 2.0850 | 43.36 | 2 | 307.8 | 19.0 | 73.1 | 33.3 |
| 3 2 2 | 2.0597 | 43.92 | 2 | 191.6 | 7.2 | 34.6 | 7.3 |
| 3 −1 4 | 2.0417 | 44.33 | 2 | 174.3 | 5.8 | 40.7 | 9.9 |
| 3 2 1 | 2.0405 | 44.36 | 2 | 101.7 | 2.0 | 39.1 | 9.2 |
| 3 1 5 | 2.0304 | 44.59 | 2 | 235.4 | 10.4 | 60.0 | 21.4 |
| 3 1 −2 | 2.0028 | 45.24 | 2 | 138.7 | 3.5 | 37.7 | 8.2 |
| −3 2 1 | 1.9980 | 45.35 | 2 | 87.7 | 1.4 | 43.2 | 10.8 |
| 1 4 2 | 1.9762 | 45.88 | 2 | 287.2 | 14.6 | 81.6 | 37.7 |
| −1 4 1 | 1.9600 | 46.28 | 2 | 219.7 | 8.4 | 49.5 | 13.6 |
| 1 4 1 | 1.9595 | 46.30 | 2 | 135.4 | 3.2 | 43.3 | 10.4 |
| −1 4 2 | 1.9501 | 46.53 | 2 | 161.1 | 4.4 | 49.4 | 13.5 |
| 2 −3 3 | 1.9362 | 46.89 | 2 | 95.8 | 1.5 | 35.7 | 7.0 |
| 1 0 8 | 1.9211 | 47.28 | 2 | 183.4 | 5.6 | 44.9 | 10.8 |
| 2 2 −4 | 1.9107 | 47.55 | 2 | 206.8 | 7.0 | 55.9 | 16.6 |
| 3 1 6 | 1.9020 | 47.78 | 2 | 184.0 | 5.5 | 60.3 | 19.2 |
| 0 3 7 | 1.8886 | 48.14 | 2 | 110.4 | 1.9 | 38.2 | 7.6 |
| 0 2 8 | 1.8728 | 48.57 | 2 | 96.6 | 1.4 | 47.1 | 11.4 |
| 1 3 −4 | 1.8604 | 48.92 | 2 | 162.5 | 4.0 | 46.0 | 10.7 |
| 1 4 −1 | 1.8403 | 49.49 | 2 | 143.0 | 3.0 | 37.6 | 7.0 |
| −2 2 6 | 1.8310 | 49.76 | 2 | 191.3 | 5.4 | 53.9 | 14.3 |
| 2 −3 4 | 1.8239 | 49.97 | 2 | 315.7 | 14.5 | 95.8 | 45.0 |
| 1 −3 5 | 1.8210 | 50.05 | 2 | 151.5 | 3.3 | 42.9 | 9.0 |
| 1 2 −6 | 1.8132 | 50.28 | 2 | 272.4 | 10.7 | 79.4 | 30.6 |
| 3 2 6 | 1.8108 | 50.35 | 2 | 139.3 | 2.8 | 43.7 | 9.2 |
| 3 −3 0 | 1.7739 | 51.48 | 2 | 158.8 | 3.4 | 39.5 | 7.3 |
| 1 −2 7 | 1.7721 | 51.53 | 2 | 151.7 | 3.1 | 39.5 | 7.3 |
| 2 3 7 | 1.7703 | 51.59 | 2 | 234.0 | 7.4 | 70.6 | 23.2 |
| 2 1 −6 | 1.7692 | 51.62 | 2 | 108.2 | 1.6 | 39.9 | 7.4 |
| −1 3 7 | 1.7598 | 51.92 | 2 | 153.5 | 3.1 | 45.1 | 9.4 |
| 0 4 −3 | 1.7402 | 52.54 | 2 | 144.8 | 2.7 | 57.7 | 15.0 |
| 1 3 8 | 1.7397 | 52.56 | 2 | 123.9 | 2.0 | 38.8 | 6.8 |
| 4 1 2 | 1.7369 | 52.66 | 2 | 313.0 | 12.7 | 66.4 | 19.8 |
| −1 2 8 | 1.7354 | 52.70 | 2 | 188.4 | 4.6 | 63.6 | 18.1 |
| 3 −2 5 | 1.7318 | 52.82 | 2 | 84.5 | 0.9 | 40.9 | 7.5 |
| −2 1 7 | 1.7296 | 52.89 | 2 | 242.9 | 7.5 | 72.3 | 23.3 |
| 0 3 8 | 1.7272 | 52.97 | 2 | 148.7 | 2.8 | 40.0 | 7.1 |
| 4 −1 1 | 1.7258 | 53.02 | 2 | 192.4 | 4.7 | 48.8 | 10.6 |
| 4 −1 2 | 1.7194 | 53.23 | 2 | 210.2 | 5.6 | 42.9 | 8.1 |
| 4 −1 0 | 1.7100 | 53.55 | 2 | 188.8 | 4.4 | 50.3 | 11.0 |
| 1 3 −5 | 1.7099 | 53.55 | 2 | 211.1 | 5.5 | 51.5 | 11.6 |
| 2 −1 8 | 1.6992 | 53.92 | 2 | 230.9 | 6.5 | 42.9 | 7.9 |
| 0 0 9 | 1.6846 | 54.42 | 2 | 302.0 | 10.9 | 52.6 | 11.8 |
| 2 1 9 | 1.6719 | 54.87 | 2 | 209.7 | 5.2 | 43.0 | 7.8 |
| 4 −1 4 | 1.6455 | 55.83 | 2 | 153.0 | 2.7 | 52.5 | 11.3 |
| 2 2 9 | 1.6331 | 56.29 | 2 | 226.3 | 5.7 | 44.9 | 8.1 |
| −4 1 2 | 1.6211 | 56.74 | 2 | 140.8 | 2.2 | 43.3 | 7.5 |
| 4 −2 2 | 1.6046 | 57.38 | 2 | 185.6 | 3.7 | 44.7 | 7.8 |
| 2 2 −6 | 1.6036 | 57.42 | 2 | 245.3 | 6.4 | 50.7 | 10.0 |
| 1 3 9 | 1.6004 | 57.54 | 2 | 219.5 | 5.1 | 47.0 | 8.6 |
| −3 1 6 | 1.5862 | 58.11 | 2 | 192.3 | 3.8 | 44.9 | 7.7 |
| 2 4 7 | 1.5702 | 58.76 | 2 | 187.4 | 3.5 | 49.4 | 9.2 |
| 1 −5 0 | 1.5700 | 58.77 | 2 | 180.0 | 3.3 | 48.4 | 8.8 |
| 3 4 4 | 1.5477 | 59.70 | 2 | 259.7 | 6.6 | 49.6 | 9.0 |
| 1 5 5 | 1.5451 | 59.81 | 2 | 243.9 | 5.8 | 48.6 | 8.7 |
| 3 −1 8 | 1.5421 | 59.93 | 2 | 214.0 | 4.4 | 54.0 | 10.7 |
| 1 −5 1 | 1.5359 | 60.20 | 2 | 237.7 | 5.4 | 44.0 | 7.0 |
| 4 −2 4 | 1.5314 | 60.40 | 2 | 126.7 | 1.5 | 50.1 | 9.1 |
| 3 1 9 | 1.5247 | 60.69 | 2 | 184.7 | 3.2 | 47.3 | 8.0 |
| 4 −1 6 | 1.5159 | 61.08 | 2 | 203.1 | 3.8 | 53.4 | 10.1 |
| 4 1 7 | 1.5082 | 61.43 | 2 | 189.4 | 3.3 | 52.9 | 9.9 |
| 3 1 −6 | 1.4998 | 61.81 | 2 | 245.5 | 5.4 | 58.2 | 11.8 |
| 2 4 8 | 1.4909 | 62.22 | 2 | 108.3 | 1.0 | 47.4 | 7.8 |
| −2 5 4 | 1.4268 | 65.35 | 2 | 134.7 | 1.4 | 49.7 | 8.0 |
| 1 0 11 | 1.4025 | 66.63 | 2 | 128.8 | 1.3 | 58.9 | 10.9 |
| 3 5 3 | 1.3559 | 69.24 | 2 | 214.5 | 3.2 | 61.1 | 11.1 |
| 0 6 4 | 1.3520 | 69.47 | 2 | 184.7 | 2.4 | 49.9 | 7.4 |

## Limits

As a test, six supercells were drawn from the harmonic phonons' own distribution of displacements, with zero-point motion. This is the rms force that the harmonic constants miss in them, as a share of the whole, at the first of 100, 300 and 600 K where it passes 40%. The test's supercell is smaller than the phonons', and has harmonic constants of its own. A large share need not shift an element's mean frequency much.

| T (K) | All atoms of S1 | Mg | Br | Ba |
| --- | --- | --- | --- | --- |
| 300 | 46% | 54% | 44% | 35% |

Texture, absorption, anomalous scattering and diffuse scattering are left out. In S1 46% of the rms force at 300 K isn't harmonic, so its values at that temperature and above are rough. No separate long-range electric term is added to the phonons, so the splitting of longitudinal from transverse optical modes is missing at Γ and rough near it.
